# Fermi surface and conduction: Ba3Ta4Ga13, polymorph S3

The bands are VASP's, in r²SCAN, with a Hubbard U where the polymorph has one.

Ba3Ta4Ga13 is treated as an alloy, with no charges.

## Fermi surface and conduction of Ba3Ta4Ga13 (S3)

The values are those of state S3, which stands for the polymorph.

The cell, in Å, is the one relaxed in r²SCAN+rVV10, with 40 atoms. Tensors are in its Cartesian frame.

```
    0.0000     4.4315     0.0000
   -0.5237     0.0000     8.1062
   23.8930    -2.2157     0.0000
```

The density was found in r²SCAN without spin polarisation or U, in VASP, with plane waves to 500 eV on a 7×4×2 mesh. The density didn't settle in the first tries, of 100 and 49 steps, which the time below includes. The energy was then minimised directly in 78 steps, and the iterations shown are a restart from those orbitals. The levels were then calculated on a 16×8×4 mesh, at 260 distinct points, and BoltzTraP2's Fourier series carried them to a 125×63×21 one. All that took 16416 s on 60 CPUs (Intel Xeon). These are the levels of the 8 bands that come nearest to the Fermi level, in eV from VASP's value of it, at the 120 points where one is nearest.

| k | Band 248 | Band 249 | Band 250 | Band 251 | Band 252 | Band 253 | Band 254 | Band 255 |
| --- | --- | --- | --- | --- | --- | --- | --- | --- |
| (0.312, 0, 0) | −0.442 | −0.329 | −0.269 | −0.162 | 0.000 | 0.233 | 0.262 | 0.376 |
| (0.375, 0.5, 0.25) | −0.549 | −0.524 | −0.476 | −0.436 | −0.222 | −0.204 | 0.000 | 0.068 |
| (−0.375, 0.375, 0) | −0.554 | −0.514 | −0.427 | −0.310 | −0.233 | −0.180 | −0.001 | 0.106 |
| (−0.188, 0.375, 0) | −0.274 | −0.159 | −0.099 | 0.002 | 0.094 | 0.339 | 0.542 | 0.753 |
| (−0.312, 0, 0.25) | −0.441 | −0.325 | −0.274 | −0.161 | −0.002 | 0.234 | 0.263 | 0.391 |
| (0, 0.125, 0.25) | −0.185 | 0.002 | 0.212 | 0.216 | 0.271 | 0.316 | 0.428 | 0.513 |
| (0.438, −0.125, 0.25) | −0.553 | −0.479 | −0.318 | −0.244 | −0.130 | −0.002 | 0.189 | 0.307 |
| (−0.062, −0.125, 0.25) | −0.080 | 0.002 | 0.143 | 0.239 | 0.325 | 0.435 | 0.503 | 0.542 |
| (−0.375, 0.375, 0.5) | −0.564 | −0.478 | −0.429 | −0.372 | −0.231 | −0.158 | −0.002 | 0.087 |
| (0.375, 0.5, 0.5) | −0.559 | −0.529 | −0.476 | −0.437 | −0.222 | −0.203 | −0.002 | 0.069 |
| (0.125, 0.25, 0.5) | −0.103 | −0.073 | −0.003 | 0.188 | 0.289 | 0.434 | 0.615 | 0.668 |
| (−0.125, 0.25, 0.5) | −0.113 | −0.058 | −0.003 | 0.177 | 0.303 | 0.446 | 0.582 | 0.682 |
| (0.312, 0.375, 0) | −0.482 | −0.437 | −0.315 | −0.261 | −0.198 | 0.004 | 0.061 | 0.176 |
| (0.375, 0.5, 0) | −0.578 | −0.534 | −0.474 | −0.438 | −0.223 | −0.202 | −0.004 | 0.070 |
| (0.438, 0.125, 0.25) | −0.554 | −0.481 | −0.307 | −0.248 | −0.134 | −0.004 | 0.192 | 0.308 |
| (0.062, −0.125, 0.25) | −0.055 | 0.004 | 0.126 | 0.237 | 0.327 | 0.442 | 0.500 | 0.536 |
| (−0.188, 0.25, 0.25) | −0.300 | −0.193 | −0.162 | −0.005 | 0.113 | 0.345 | 0.565 | 0.689 |
| (−0.312, −0.375, 0.25) | −0.491 | −0.440 | −0.314 | −0.292 | −0.139 | −0.005 | 0.051 | 0.199 |
| (0.375, 0.375, 0.25) | −0.558 | −0.485 | −0.411 | −0.349 | −0.230 | −0.179 | 0.006 | 0.090 |
| (−0.375, 0.5, 0.25) | −0.596 | −0.537 | −0.473 | −0.439 | −0.224 | −0.202 | −0.006 | 0.070 |
| (0.375, 0.375, 0.5) | −0.554 | −0.503 | −0.418 | −0.299 | −0.229 | −0.201 | 0.006 | 0.103 |
| (0.125, 0.5, 0.5) | −0.214 | −0.007 | 0.155 | 0.207 | 0.342 | 0.424 | 0.720 | 0.798 |
| (0.188, 0.25, 0) | −0.291 | −0.202 | −0.162 | −0.008 | 0.112 | 0.342 | 0.586 | 0.678 |
| (0.125, 0.25, 0.25) | −0.128 | −0.038 | 0.008 | 0.163 | 0.293 | 0.465 | 0.559 | 0.696 |
| (0.188, 0.25, 0.25) | −0.319 | −0.179 | −0.155 | −0.008 | 0.126 | 0.364 | 0.512 | 0.721 |
| (0.375, 0.375, 0) | −0.571 | −0.480 | −0.450 | −0.371 | −0.232 | −0.146 | −0.009 | 0.090 |
| (0.25, 0.375, 0.25) | −0.477 | −0.318 | −0.250 | −0.131 | 0.009 | 0.069 | 0.288 | 0.471 |
| (0.25, −0.375, 0.25) | −0.443 | −0.330 | −0.255 | −0.164 | −0.009 | 0.087 | 0.355 | 0.451 |
| (0.375, −0.375, 0.25) | −0.555 | −0.493 | −0.411 | −0.315 | −0.227 | −0.200 | 0.009 | 0.096 |
| (−0.375, −0.375, 0.25) | −0.563 | −0.515 | −0.436 | −0.333 | −0.233 | −0.159 | −0.009 | 0.104 |
| (−0.438, 0.125, 0.5) | −0.559 | −0.489 | −0.288 | −0.253 | −0.155 | 0.009 | 0.189 | 0.308 |
| (0.25, 0.375, 0.5) | −0.442 | −0.330 | −0.255 | −0.163 | −0.009 | 0.087 | 0.355 | 0.451 |
| (−0.25, 0.375, 0.5) | −0.478 | −0.318 | −0.250 | −0.132 | 0.009 | 0.069 | 0.288 | 0.471 |
| (−0.125, 0.25, 0.25) | −0.141 | −0.013 | 0.010 | 0.157 | 0.263 | 0.472 | 0.564 | 0.705 |
| (−0.375, −0.25, 0.25) | −0.536 | −0.451 | −0.368 | −0.282 | −0.224 | −0.010 | 0.034 | 0.232 |
| (0.062, 0.125, 0.5) | −0.011 | 0.012 | 0.106 | 0.224 | 0.318 | 0.453 | 0.489 | 0.530 |
| (0.125, 0.375, 0) | −0.204 | −0.012 | 0.096 | 0.239 | 0.322 | 0.479 | 0.589 | 0.707 |
| (−0.125, 0.375, 0) | −0.189 | −0.012 | 0.111 | 0.245 | 0.281 | 0.442 | 0.645 | 0.716 |
| (−0.375, 0.375, 0.25) | −0.573 | −0.502 | −0.445 | −0.356 | −0.233 | −0.146 | −0.012 | 0.097 |
| (−0.312, 0.375, 0.25) | −0.491 | −0.439 | −0.314 | −0.273 | −0.183 | 0.012 | 0.048 | 0.184 |
| (0.312, 0, 0.5) | −0.452 | −0.338 | −0.253 | −0.164 | 0.013 | 0.221 | 0.254 | 0.346 |
| (−0.188, 0.25, 0.5) | −0.323 | −0.182 | −0.152 | −0.013 | 0.132 | 0.367 | 0.507 | 0.725 |
| (0.188, 0.5, 0.5) | −0.292 | −0.145 | −0.069 | 0.013 | 0.159 | 0.406 | 0.471 | 0.748 |
| (0.062, −0.25, 0.25) | −0.041 | 0.014 | 0.043 | 0.228 | 0.413 | 0.546 | 0.606 | 0.687 |
| (−0.125, 0.375, 0.25) | −0.208 | −0.015 | 0.083 | 0.226 | 0.356 | 0.516 | 0.543 | 0.706 |
| (0, 0.25, 0.25) | −0.174 | 0.016 | 0.217 | 0.270 | 0.352 | 0.440 | 0.607 | 0.750 |
| (0.125, 0.5, 0.25) | −0.220 | −0.016 | 0.140 | 0.250 | 0.336 | 0.431 | 0.699 | 0.789 |
| (0, −0.25, 0.25) | −0.085 | 0.016 | 0.119 | 0.266 | 0.396 | 0.472 | 0.658 | 0.737 |
| (0.125, −0.25, 0.25) | −0.096 | −0.089 | 0.016 | 0.183 | 0.262 | 0.430 | 0.635 | 0.677 |
| (0.062, 0, 0.5) | −0.016 | 0.026 | 0.116 | 0.222 | 0.232 | 0.315 | 0.352 | 0.419 |
| (0.188, 0.375, 0.5) | −0.266 | −0.174 | −0.096 | −0.016 | 0.136 | 0.318 | 0.544 | 0.762 |
| (−0.375, 0.25, 0) | −0.537 | −0.456 | −0.361 | −0.268 | −0.219 | −0.017 | 0.032 | 0.244 |
| (0.312, 0, 0.25) | −0.461 | −0.339 | −0.249 | −0.165 | 0.017 | 0.215 | 0.253 | 0.342 |
| (−0.125, −0.375, 0.25) | −0.172 | −0.017 | 0.125 | 0.201 | 0.294 | 0.422 | 0.688 | 0.722 |
| (−0.062, −0.25, 0.25) | −0.061 | 0.017 | 0.051 | 0.235 | 0.418 | 0.541 | 0.605 | 0.677 |
| (0.125, 0.25, 0) | −0.142 | −0.018 | 0.031 | 0.158 | 0.231 | 0.459 | 0.593 | 0.703 |
| (0, 0.25, 0.5) | −0.130 | 0.018 | 0.226 | 0.270 | 0.363 | 0.416 | 0.661 | 0.722 |
| (0.062, 0.25, 0.5) | −0.043 | 0.018 | 0.090 | 0.201 | 0.395 | 0.534 | 0.611 | 0.707 |
| (0.438, 0.125, 0) | −0.559 | −0.491 | −0.295 | −0.250 | −0.159 | 0.019 | 0.183 | 0.309 |
| (0.312, 0.5, 0) | −0.496 | −0.414 | −0.359 | −0.266 | −0.243 | −0.076 | 0.019 | 0.178 |
| (0.125, 0.125, 0.25) | −0.098 | −0.031 | 0.019 | 0.093 | 0.215 | 0.416 | 0.498 | 0.673 |
| (−0.125, 0.125, 0.25) | −0.102 | −0.022 | 0.019 | 0.089 | 0.187 | 0.414 | 0.521 | 0.679 |
| (0.125, 0.375, 0.25) | −0.197 | −0.019 | 0.073 | 0.219 | 0.370 | 0.475 | 0.583 | 0.713 |
| (−0.312, 0.5, 0.25) | −0.500 | −0.417 | −0.363 | −0.266 | −0.242 | −0.078 | 0.019 | 0.178 |
| (−0.188, −0.375, 0.25) | −0.269 | −0.160 | −0.089 | −0.019 | 0.096 | 0.339 | 0.556 | 0.746 |
| (−0.312, 0.125, 0.5) | −0.461 | −0.408 | −0.234 | −0.215 | −0.019 | 0.166 | 0.268 | 0.395 |
| (0, 0.25, 0) | −0.086 | −0.020 | 0.122 | 0.266 | 0.390 | 0.513 | 0.590 | 0.758 |
| (−0.312, 0.375, 0) | −0.482 | −0.442 | −0.316 | −0.290 | −0.127 | −0.020 | 0.063 | 0.200 |
| (0.312, 0.125, 0.25) | −0.463 | −0.407 | −0.235 | −0.213 | −0.020 | 0.168 | 0.262 | 0.403 |
| (0.062, 0.375, 0.25) | −0.075 | 0.020 | 0.142 | 0.249 | 0.425 | 0.563 | 0.655 | 0.805 |
| (−0.438, 0.375, 0.25) | −0.653 | −0.606 | −0.531 | −0.380 | −0.288 | −0.156 | 0.020 | 0.111 |
| (−0.438, −0.375, 0.25) | −0.644 | −0.610 | −0.527 | −0.379 | −0.291 | −0.156 | 0.020 | 0.115 |
| (0, 0.125, 0.5) | −0.074 | 0.020 | 0.192 | 0.221 | 0.285 | 0.324 | 0.417 | 0.508 |
| (−0.062, 0.375, 0.5) | −0.059 | 0.020 | 0.113 | 0.236 | 0.415 | 0.573 | 0.665 | 0.799 |
| (−0.312, 0.375, 0.5) | −0.465 | −0.428 | −0.317 | −0.253 | −0.187 | −0.021 | 0.099 | 0.158 |
| (0.312, 0.125, 0) | −0.461 | −0.412 | −0.250 | −0.208 | −0.022 | 0.167 | 0.287 | 0.382 |
| (0.312, 0.5, 0.25) | −0.484 | −0.408 | −0.334 | −0.263 | −0.248 | −0.070 | 0.022 | 0.177 |
| (−0.125, 0.125, 0.5) | −0.097 | −0.051 | 0.022 | 0.102 | 0.240 | 0.408 | 0.492 | 0.672 |
| (−0.062, 0.25, 0.5) | −0.058 | 0.022 | 0.122 | 0.189 | 0.388 | 0.524 | 0.615 | 0.708 |
| (0.312, 0.5, 0.5) | −0.485 | −0.408 | −0.339 | −0.264 | −0.246 | −0.071 | 0.022 | 0.177 |
| (−0.062, 0.375, 0.25) | −0.083 | 0.023 | 0.146 | 0.254 | 0.429 | 0.561 | 0.656 | 0.793 |
| (0.125, −0.375, 0.25) | −0.163 | −0.023 | 0.112 | 0.184 | 0.320 | 0.414 | 0.696 | 0.731 |
| (0.062, 0.375, 0.5) | −0.056 | 0.023 | 0.100 | 0.240 | 0.411 | 0.570 | 0.675 | 0.795 |
| (−0.125, 0.375, 0.5) | −0.179 | −0.023 | 0.069 | 0.213 | 0.366 | 0.436 | 0.628 | 0.727 |
| (0.375, 0, 0.25) | −0.549 | −0.397 | −0.309 | −0.237 | −0.024 | 0.076 | 0.304 | 0.363 |
| (0.125, 0.125, 0.5) | −0.105 | −0.059 | 0.024 | 0.112 | 0.246 | 0.398 | 0.505 | 0.675 |
| (0.438, 0.125, 0.5) | −0.551 | −0.478 | −0.341 | −0.238 | −0.138 | 0.024 | 0.171 | 0.308 |
| (0.188, 0.25, 0.5) | −0.314 | −0.205 | −0.143 | −0.024 | 0.140 | 0.356 | 0.534 | 0.722 |
| (0, 0.125, 0) | −0.093 | −0.025 | 0.149 | 0.199 | 0.270 | 0.330 | 0.460 | 0.517 |
| (−0.062, 0.125, 0) | −0.147 | 0.025 | 0.159 | 0.231 | 0.333 | 0.421 | 0.480 | 0.555 |
| (−0.188, 0.25, 0) | −0.280 | −0.231 | −0.151 | −0.025 | 0.118 | 0.345 | 0.594 | 0.691 |
| (0.438, 0.375, 0) | −0.663 | −0.584 | −0.545 | −0.382 | −0.287 | −0.156 | 0.025 | 0.103 |
| (0.062, 0, 0.25) | −0.077 | 0.025 | 0.156 | 0.200 | 0.263 | 0.313 | 0.350 | 0.426 |
| (−0.062, 0, 0.25) | −0.097 | 0.025 | 0.163 | 0.194 | 0.271 | 0.313 | 0.353 | 0.429 |
| (−0.312, 0.125, 0.25) | −0.462 | −0.412 | −0.257 | −0.206 | −0.025 | 0.170 | 0.286 | 0.383 |
| (−0.375, 0.25, 0.25) | −0.539 | −0.431 | −0.371 | −0.297 | −0.227 | −0.025 | 0.054 | 0.211 |
| (0.125, 0.375, 0.5) | −0.165 | −0.025 | 0.083 | 0.200 | 0.346 | 0.418 | 0.669 | 0.733 |
| (−0.188, 0.375, 0.5) | −0.286 | −0.171 | −0.112 | 0.025 | 0.171 | 0.295 | 0.493 | 0.801 |
| (0.5, 0.125, 0) | −0.569 | −0.462 | −0.404 | −0.149 | −0.112 | 0.027 | 0.109 | 0.292 |
| (−0.438, 0.5, 0.25) | −0.698 | −0.622 | −0.586 | −0.474 | −0.342 | −0.155 | 0.027 | 0.074 |
| (0, 0, 0.5) | −0.210 | −0.167 | −0.027 | 0.147 | 0.215 | 0.244 | 0.322 | 0.382 |
| (0.5, 0.125, 0.5) | −0.570 | −0.462 | −0.404 | −0.149 | −0.112 | 0.027 | 0.110 | 0.291 |
| (−0.062, 0.125, 0.5) | −0.037 | 0.027 | 0.124 | 0.220 | 0.308 | 0.446 | 0.480 | 0.540 |
| (−0.438, 0.375, 0) | −0.630 | −0.603 | −0.518 | −0.375 | −0.299 | −0.157 | 0.028 | 0.118 |
| (0, 0, 0.25) | −0.222 | −0.185 | −0.028 | 0.152 | 0.197 | 0.234 | 0.301 | 0.383 |
| (−0.125, 0.5, 0.25) | −0.229 | −0.028 | 0.135 | 0.285 | 0.337 | 0.454 | 0.655 | 0.780 |
| (0.188, −0.25, 0.25) | −0.307 | −0.216 | −0.142 | −0.028 | 0.137 | 0.353 | 0.548 | 0.718 |
| (−0.188, −0.25, 0.25) | −0.282 | −0.233 | −0.147 | −0.028 | 0.123 | 0.348 | 0.584 | 0.704 |
| (0.062, 0, 0) | −0.124 | 0.029 | 0.141 | 0.210 | 0.272 | 0.308 | 0.377 | 0.433 |
| (−0.438, 0.375, 0.5) | −0.661 | −0.579 | −0.546 | −0.382 | −0.289 | −0.156 | 0.029 | 0.100 |
| (0.312, 0.375, 0.25) | −0.461 | −0.426 | −0.318 | −0.261 | −0.166 | −0.030 | 0.106 | 0.157 |
| (0.312, −0.125, 0.25) | −0.459 | −0.411 | −0.250 | −0.204 | −0.030 | 0.182 | 0.250 | 0.416 |
| (0.438, 0.375, 0.5) | −0.631 | −0.598 | −0.517 | −0.375 | −0.301 | −0.157 | 0.030 | 0.118 |
| (0.438, 0.5, 0) | −0.687 | −0.617 | −0.588 | −0.471 | −0.341 | −0.155 | 0.031 | 0.073 |
| (0.5, 0.125, 0.25) | −0.567 | −0.460 | −0.407 | −0.155 | −0.108 | 0.031 | 0.108 | 0.291 |
| (0, 0.375, 0.25) | −0.125 | 0.031 | 0.197 | 0.371 | 0.434 | 0.465 | 0.606 | 0.764 |
| (0.125, −0.125, 0.25) | −0.113 | −0.066 | 0.031 | 0.114 | 0.231 | 0.394 | 0.528 | 0.673 |
| (0.5, −0.125, 0.25) | −0.567 | −0.460 | −0.407 | −0.155 | −0.109 | 0.031 | 0.108 | 0.291 |
| (0.062, 0.375, 0) | −0.094 | 0.032 | 0.142 | 0.268 | 0.435 | 0.556 | 0.648 | 0.772 |
| (0.188, 0.5, 0.25) | −0.292 | −0.146 | −0.080 | 0.033 | 0.158 | 0.400 | 0.464 | 0.753 |

For the density VASP printed:

```
       N       E                     dE             d eps       ncg     rms          rms(c)
DAV:   1    -0.886033477334E+03   -0.88603E+03   -0.76314E-04 17190   0.291E-02    0.159E-01
DAV:   2    -0.886034845626E+03   -0.13683E-02   -0.11104E-02 15960   0.612E-01    0.212E-01
DAV:   3    -0.886033344089E+03    0.15015E-02   -0.61928E-03 14790   0.442E-01    0.152E-01
DAV:   4    -0.886033637857E+03   -0.29377E-03   -0.15664E-03 14355   0.204E-01    0.151E-01
DAV:   5    -0.886033448887E+03    0.18897E-03   -0.17030E-03 13860   0.220E-01    0.106E-01
DAV:   6    -0.886033483865E+03   -0.34978E-04   -0.24798E-04 12270   0.967E-02    0.162E-02
DAV:   7    -0.886033491590E+03   -0.77257E-05   -0.24000E-05 10680   0.284E-02
   1 F= -.88603349E+03 E0= -.88599557E+03  d E =-.758531E-01
```

### The Fermi surface

Counting the electrons on the fine mesh at 300 K puts the Fermi level +13 meV from VASP's. The sheets are:

| Band | Share of the zone filled | States per eV and cell | Speed (10⁶ m/s) | Width (eV) |
| --- | --- | --- | --- | --- |
| 248 | 0.992 | 0.542 | 0.19 | 0.69 |
| 249 | 0.864 | 3.93 | 0.17 | 0.74 |
| 250 | 0.725 | 1.80 | 0.31 | 0.87 |
| 251 | 0.619 | 1.91 | 0.26 | 0.88 |
| 252 | 0.463 | 1.89 | 0.28 | 0.85 |
| 253 | 0.261 | 2.12 | 0.27 | 0.78 |
| 254 | 0.070 | 2.90 | 0.14 | 0.80 |
| 255 | 0.006 | 0.425 | 0.096 | 0.77 |

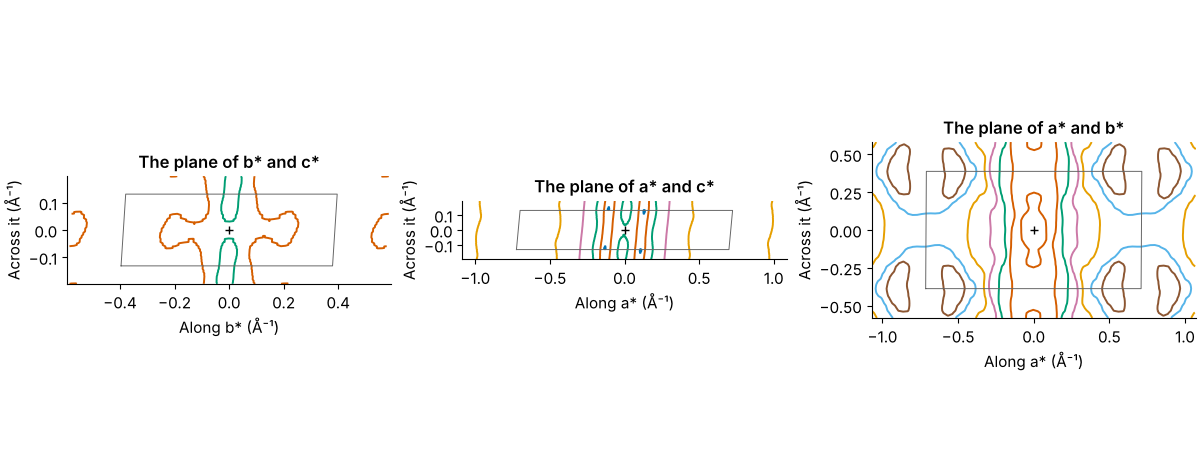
The Fermi surface of Ba3Ta4Ga13 (S3), cut by three planes through Γ, which the cross marks. The grey outline is one cell of the reciprocal lattice, whose a*, b* and c* lie along the Cartesian directions (0.09, 1.00, 0.01), (0.00, 0.00, 1.00) and (1.00, 0.00, 0.06). Colours tell the bands apart.

### Conduction

With one time τ between collisions, σ/τ = e² ∑ vv (−∂f/∂E) over a unit volume. At 300 K, in 10¹⁹ S/(m s), it is:

```
    0.932     0.006    -0.135
    0.006    10.838     0.001
   -0.135     0.001     2.899
```

Each principal value gives a plasma energy ħ√(σ/τε₀). With one free path λ instead, σ/λ is the same sum with each term over its speed. In 10¹⁴ S/m² it is:

```
    0.461     0.003    -0.043
    0.003     3.965    -0.001
   -0.043    -0.001     1.252
```

8 bands cross the Fermi level, with 0.39 states per eV and atom and a root mean square speed of 0.22×10⁶ m/s. The unscreened plasma energies along the principal axes are 0.67, 1.2 and 2.3 eV. The product of the resistivity and the free path is 53×10⁻¹⁶ Ω m², the inverse of the mean σ/λ, which is for grains side by side.

| T (K) | Fermi level (meV) | States per eV and atom | σ/τ (S/(m s)) | σ/τ on the coarser mesh | S (μV/K) | S on the coarser mesh |
| --- | --- | --- | --- | --- | --- | --- |
| 300 | +13 | 0.388 | 4.89×10¹⁹ | 3.59×10¹⁹ | +1.7 | 0.0 |
| 600 | +9 | 0.385 | 4.97×10¹⁹ | 3.70×10¹⁹ | +1.2 | +1.0 |
| 900 | +9 | 0.385 | 4.93×10¹⁹ | 3.71×10¹⁹ | −2.5 | −0.8 |

### Limits

With the bands that adjoin them, those at the Fermi level span at least 2.4 eV. A large cell folds its bands, so one band's width doesn't show that the electrons are localised. Two bands touch within 0.1 eV of the Fermi level. The Fourier series rounds that crossing, which tends to make the density of states too high and the speeds too low. Spin–orbit coupling, which is strong on Ta, may split bands and reshape the sheets. A mesh twice as coarse, on the same density, changes the mean σ/τ by 27%, and a Fourier series smooths the places where bands cross. Spin–orbit coupling is left out. The time between collisions wasn't calculated, since that needs the coupling to phonons, so no resistivity is predicted. One time for all carriers often gives a metal's Seebeck coefficient the wrong sign.
